# The search for the structures of Sr3Y13Al4

Sr3Y13Al4 is treated as an alloy, with no charges. A search relaxed 39981 starts, in cells of up to 60 atoms, and found 4543 distinct states, numbered from the lowest. These energies come from a learned interatomic potential, not from DFT, and are for static structures at zero pressure. They are in meV per atom above the lowest state. A structure is given by its space group, its conventional cell in Å and degrees, and one atom of each site, with its Wyckoff position and fractional coordinates. Wave vectors and meshes refer to the primitive cell that was calculated, which isn't always the one printed. An atom's neighbours are those within 1.2 times the distance of its nearest, with each distance scaled by the two atoms' covalent radii, and any within the sum of those radii.

## The course of the search

Of the states, 43 lie within 5 meV/atom of the lowest, 162 within 10, 913 within 25, 2417 within 50 and 3666 within 100. After the first search, 3 more lineages each began from starts of their own, and then all were merged. Before the merger the first search ended at +0.4 meV/atom, and the others at +16.3, 0.0 and +1.5. No start reached the lowest state directly: it came from changing or reordering another. Within 50 meV/atom of it, starts reached 2414 states, 1904 of them only once and 110 twice. By the Chao1 estimate about 16321 more in that range were missed.

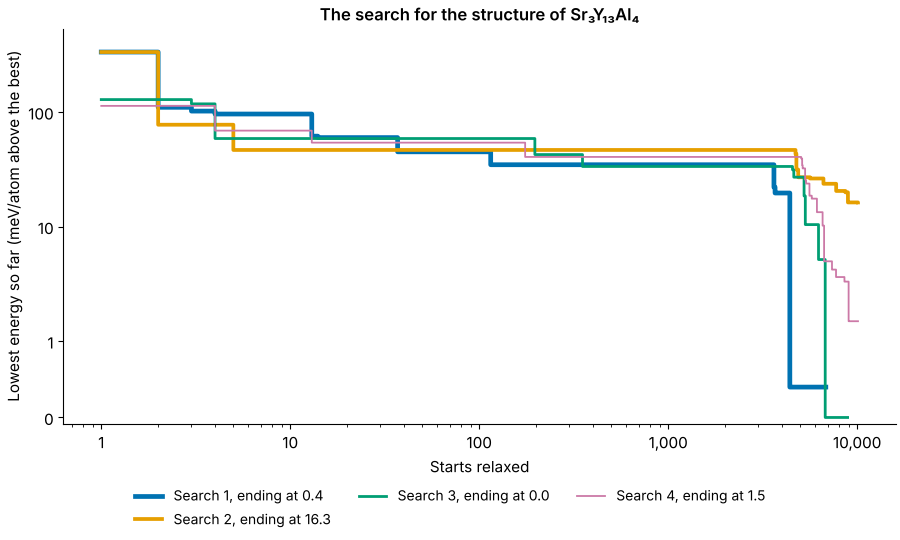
The lowest energy against the number of starts in 4 independent searches, which ended at 0.4, 16.3, 0.0 and 1.5 meV/atom above the lowest state. They were then merged, and 3,960 more starts, not shown, found nothing lower. The energy axis is linear up to 1 meV/atom and logarithmic above.

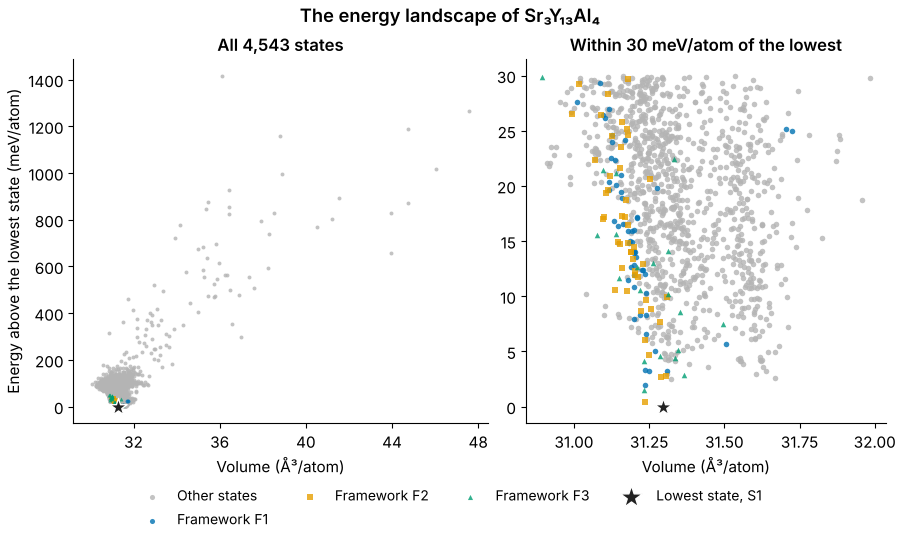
The energy and volume of the 4,543 states that the search relaxed fully, of which 1,164 lie within 30 meV/atom of the lowest. The lowest, S1, has space group C2/m and 31.30 Å³/atom. Only the lower starts were followed to the end, so high states are under-counted. A framework's colour marks any state that loosely matches its geometry, in a cell of any size.

## The low-lying structures

S1, with 20 atoms in the cell that was calculated:
C2/m; a 12.524, b 3.760, c 26.720, α 90.0, β 95.8, γ 90.0
Sr 4i 0.777 0.000 0.573
Sr 2d 0.000 0.500 0.500
Y 4i 0.941 0.500 0.128
Y 2b 0.000 0.500 0.000
Y 4i 0.777 0.000 0.051
Y 4i 0.782 0.500 0.821
Y 4i 0.501 0.500 0.770
Y 4i 0.564 0.500 0.647
Y 4i 0.838 0.500 0.691
Al 4i 0.609 0.500 0.089
Al 4i 0.674 0.000 0.734
Sr has 12 neighbours at 3.68–4.35 Å; Y has 11 to 14 neighbours at 3.07–3.94 Å; Al has 8 neighbours at 3.07–3.23 Å.
Volume 31.30 Å³/atom. Energy 0.0 meV/atom.

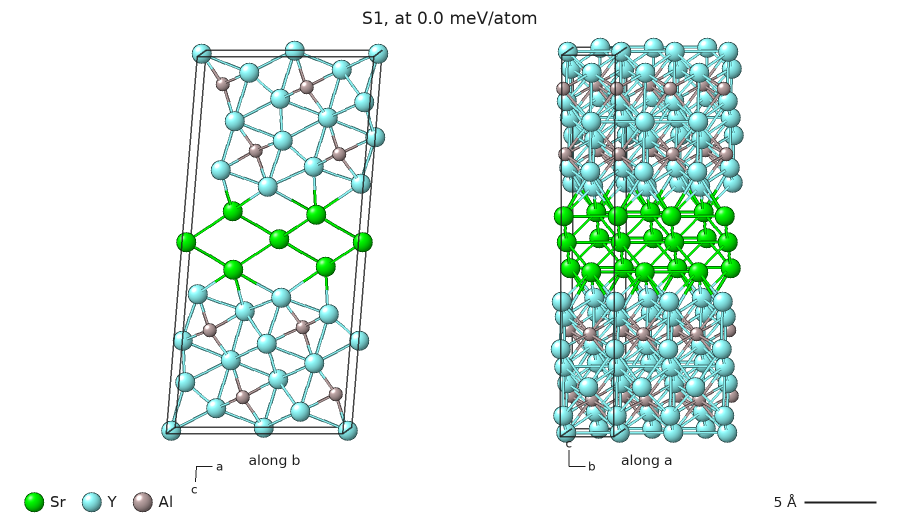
S1, at 0.0 meV/atom, seen along b (left) and along a (right), with its conventional cell outlined.

S2, with 20 atoms in the cell that was calculated:
Cm; a 12.640, b 3.720, c 26.637, α 90.0, β 93.9, γ 90.0
Sr 2a 0.077 0.500 0.763
Sr 2a 0.351 0.500 0.844
Sr 2a 0.307 0.000 0.694
Y 2a 0.254 0.500 0.575
Y 2a 0.377 0.500 0.309
Y 2a 0.115 0.000 0.896
Y 2a 0.005 0.000 0.164
Y 2a 0.025 0.000 0.619
Y 2a 0.037 0.500 0.393
Y 2a 0.282 0.500 0.976
Y 2a 0.344 0.000 0.079
Y 2a 0.318 0.500 0.445
Y 2a 0.065 0.000 0.030
Y 2a 0.096 0.000 0.496
Y 2a 0.106 0.500 0.273
Y 2a 0.276 0.000 0.201
Al 2a 0.166 0.500 0.115
Al 2a 0.217 0.000 0.359
Al 2a 0.460 0.000 0.946
Al 2a 0.421 0.000 0.532
Sr has 9 or 12 neighbours at 3.52–4.42 Å (uncounted ones from 3.49, among them Al); Y has 11 to 14 neighbours at 3.06–4.00 Å (uncounted ones from 3.93); Al has 8 neighbours at 3.06–3.49 Å.
Volume 31.24 Å³/atom. Energy +0.4 meV/atom.

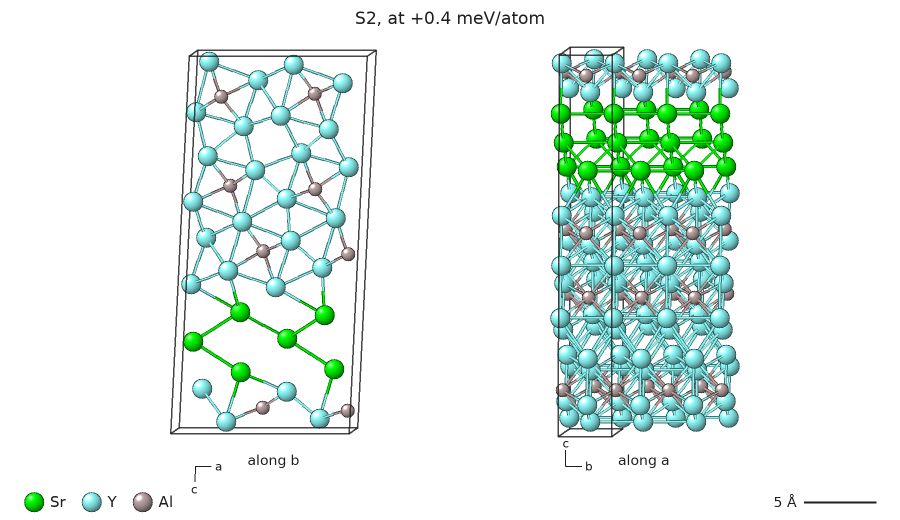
S2, at +0.4 meV/atom, seen along b (left) and along a (right), with its conventional cell outlined.

S3, with 20 atoms in the cell that was calculated:
Cm; a 12.630, b 3.727, c 26.609, α 90.0, β 94.2, γ 90.0
Sr 2a 0.913 0.500 0.235
Sr 2a 0.638 0.500 0.154
Sr 2a 0.684 0.000 0.305
Y 2a 0.746 0.500 0.423
Y 2a 0.774 0.000 0.655
Y 2a 0.874 0.000 0.102
Y 2a 0.990 0.000 0.840
Y 2a 0.968 0.000 0.378
Y 2a 0.503 0.000 0.617
Y 2a 0.707 0.500 0.023
Y 2a 0.651 0.000 0.920
Y 2a 0.677 0.500 0.546
Y 2a 0.924 0.000 0.967
Y 2a 0.903 0.000 0.508
Y 2a 0.934 0.500 0.738
Y 2a 0.715 0.000 0.790
Al 2a 0.819 0.500 0.879
Al 2a 0.528 0.000 0.052
Al 2a 0.614 0.500 0.704
Al 2a 0.568 0.000 0.461
Sr has 9 or 12 neighbours at 3.52–4.43 Å (uncounted ones from 3.50, among them Al); Y has 12 to 14 neighbours at 3.06–4.26 Å (uncounted ones from 3.95); Al has 8 neighbours at 3.06–3.50 Å.
Volume 31.23 Å³/atom. Energy +1.5 meV/atom.

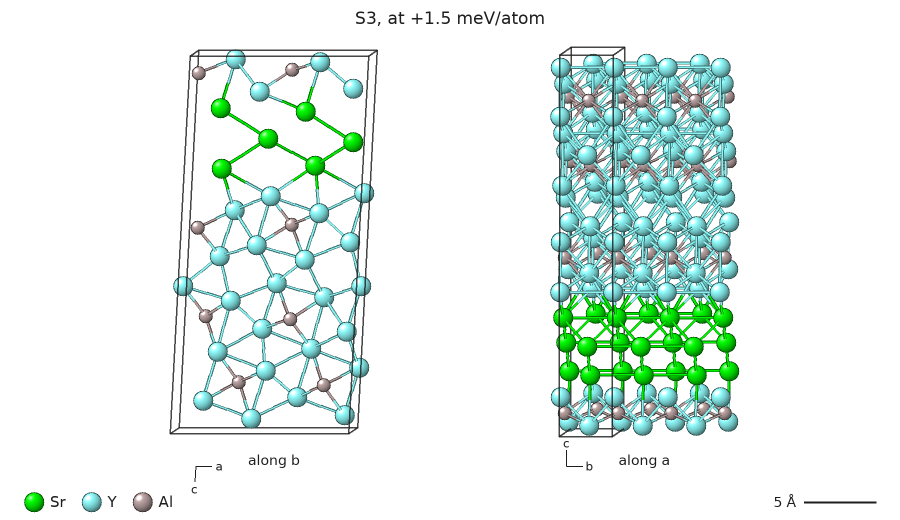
S3, at +1.5 meV/atom, seen along b (left) and along a (right), with its conventional cell outlined.

S4, with 40 atoms in the cell that was calculated:
P1; a 3.734, b 6.573, c 53.151, α 87.4, β 88.0, γ 73.5
Sr 0.717 0.078 0.612
Sr 0.992 0.566 0.572
Sr 0.446 0.588 0.647
Sr 0.694 0.630 0.112
Sr 0.974 0.117 0.072
Sr 0.415 0.140 0.149
Y 0.891 0.642 0.706
Y 0.008 0.277 0.839
Y 0.256 0.062 0.545
Y 0.134 0.955 0.912
Y 0.163 0.120 0.684
Y 0.670 0.994 0.797
Y 0.924 0.765 0.506
Y 0.472 0.238 0.954
Y 0.952 0.455 0.771
Y 0.191 0.775 0.979
Y 0.231 0.922 0.746
Y 0.737 0.803 0.858
Y 0.406 0.428 0.894
Y 0.569 0.743 0.234
Y 0.692 0.366 0.364
Y 0.239 0.612 0.046
Y 0.142 0.417 0.415
Y 0.838 0.226 0.213
Y 0.353 0.082 0.325
Y 0.908 0.315 0.006
Y 0.481 0.701 0.454
Y 0.628 0.557 0.300
Y 0.207 0.224 0.478
Y 0.907 0.025 0.274
Y 0.136 0.663 0.181
Y 0.417 0.891 0.389
Al 0.794 0.611 0.937
Al 0.350 0.619 0.814
Al 0.603 0.392 0.521
Al 0.557 0.289 0.728
Al 0.813 0.056 0.434
Al 0.022 0.725 0.345
Al 0.585 0.945 0.021
Al 0.232 0.393 0.256
Sr has 9 to 12 neighbours at 3.52–4.43 Å (uncounted ones from 3.50, among them Al); Y has 11 to 14 neighbours at 3.06–4.13 Å (uncounted ones from 3.94); Al has 8 neighbours at 3.06–3.50 Å.
Volume 31.24 Å³/atom. Energy +1.9 meV/atom.

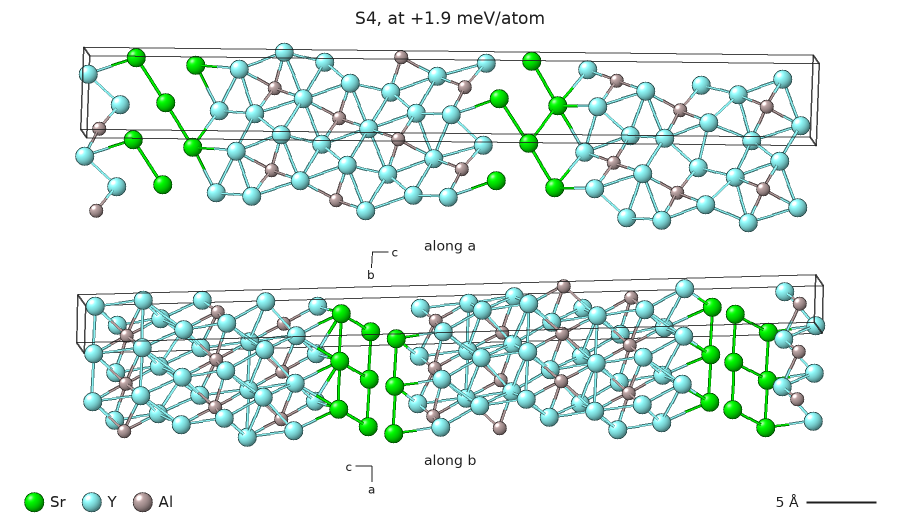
S4, at +1.9 meV/atom, seen along a (above) and along b (below), with its conventional cell outlined.

S5, with 60 atoms in the cell that was calculated:
P1; a 3.713, b 6.573, c 80.283, α 89.1, β 88.7, γ 73.6
Sr 0.516 0.600 0.226
Sr 0.961 0.633 0.277
Sr 0.791 0.083 0.202
Sr 0.239 0.116 0.252
Sr 0.686 0.149 0.301
Sr 0.242 0.760 0.582
Sr 0.525 0.927 0.892
Sr 0.254 0.445 0.917
Sr 0.790 0.408 0.868
Y 0.439 0.977 0.020
Y 0.167 0.507 0.032
Y 0.507 0.799 0.060
Y 0.226 0.343 0.077
Y 0.946 0.888 0.094
Y 0.282 0.187 0.122
Y 0.351 0.003 0.163
Y 0.011 0.713 0.135
Y 0.403 0.688 0.325
Y 0.074 0.543 0.178
Y 0.125 0.228 0.340
Y 0.766 0.346 0.996
Y 0.039 0.812 0.984
Y 0.870 0.673 0.404
Y 0.599 0.201 0.417
Y 0.940 0.493 0.444
Y 0.660 0.037 0.462
Y 0.385 0.570 0.478
Y 0.726 0.862 0.505
Y 0.454 0.392 0.520
Y 0.170 0.942 0.539
Y 0.958 0.303 0.607
Y 0.504 0.248 0.566
Y 0.679 0.848 0.622
Y 0.195 0.047 0.381
Y 0.469 0.513 0.368
Y 0.424 0.299 0.686
Y 0.155 0.829 0.698
Y 0.496 0.121 0.726
Y 0.217 0.666 0.743
Y 0.937 0.210 0.760
Y 0.274 0.510 0.788
Y 0.348 0.326 0.829
Y 0.006 0.036 0.801
Y 0.974 0.985 0.940
Y 0.070 0.868 0.844
Y 0.696 0.527 0.956
Y 0.750 0.670 0.662
Y 0.022 0.135 0.650
Al 0.803 0.860 0.353
Al 0.827 0.170 0.049
Al 0.623 0.521 0.105
Al 0.675 0.369 0.151
Al 0.357 0.481 0.634
Al 0.260 0.865 0.433
Al 0.057 0.214 0.491
Al 0.852 0.569 0.548
Al 0.375 0.157 0.968
Al 0.816 0.492 0.715
Al 0.615 0.844 0.771
Al 0.670 0.692 0.817
Sr has 10 to 12 neighbours at 3.48–4.40 Å (uncounted ones from 3.50, among them Al); Y has 12 to 14 neighbours at 3.08–4.32 Å (uncounted ones from 3.94); Al has 8 neighbours at 3.08–3.50 Å.
Volume 31.32 Å³/atom. Energy +2.5 meV/atom.

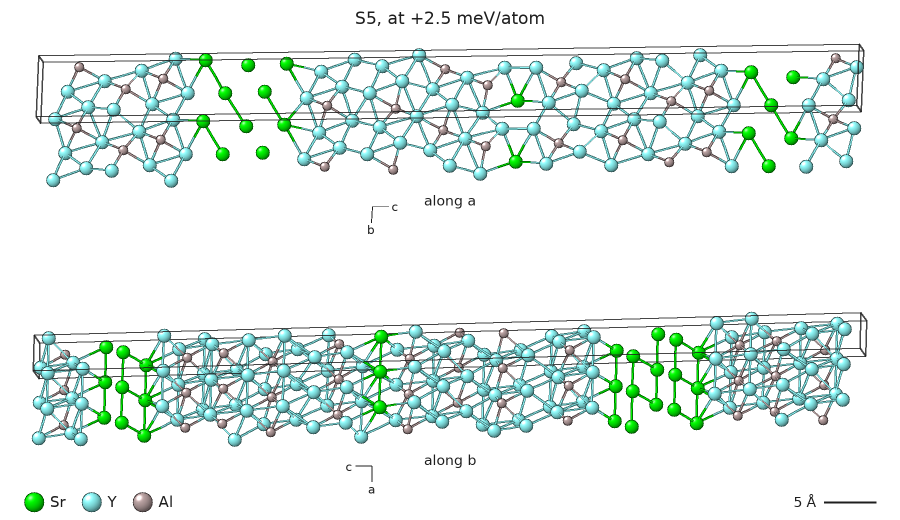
S5, at +2.5 meV/atom, seen along a (above) and along b (below), with its conventional cell outlined.

S6, with 40 atoms in the cell that was calculated:
P1; a 3.727, b 12.506, c 27.744, α 101.0, β 93.7, γ 90.0
Sr 0.082 0.171 0.290
Sr 0.544 0.373 0.205
Sr 0.139 0.472 0.348
Sr 0.062 0.712 0.281
Sr 0.502 0.624 0.142
Sr 0.532 0.925 0.206
Y 0.451 0.111 0.027
Y 0.889 0.473 0.899
Y 0.865 0.724 0.848
Y 0.325 0.835 0.765
Y 0.809 0.586 0.730
Y 0.274 0.368 0.656
Y 0.739 0.523 0.584
Y 0.684 0.559 0.463
Y 0.223 0.740 0.548
Y 0.002 0.115 0.132
Y 0.660 0.268 0.420
Y 0.972 0.360 0.070
Y 0.413 0.723 0.949
Y 0.950 0.610 0.027
Y 0.389 0.973 0.897
Y 0.365 0.224 0.848
Y 0.825 0.336 0.765
Y 0.309 0.085 0.729
Y 0.774 0.866 0.656
Y 0.240 0.025 0.585
Y 0.179 0.059 0.463
Y 0.722 0.240 0.548
Y 0.162 0.780 0.422
Y 0.471 0.871 0.067
Y 0.913 0.223 0.948
Y 0.624 0.966 0.358
Al 0.349 0.524 0.814
Al 0.274 0.670 0.657
Al 0.201 0.393 0.502
Al 0.929 0.921 0.981
Al 0.848 0.025 0.813
Al 0.774 0.174 0.657
Al 0.701 0.897 0.505
Al 0.430 0.418 0.984
Sr has 10 to 12 neighbours at 3.67–4.38 Å; Y has 11 to 14 neighbours at 3.06–4.15 Å (uncounted ones from 3.77); Al has 8 neighbours at 3.06–3.29 Å.
Volume 31.67 Å³/atom. Energy +2.6 meV/atom.

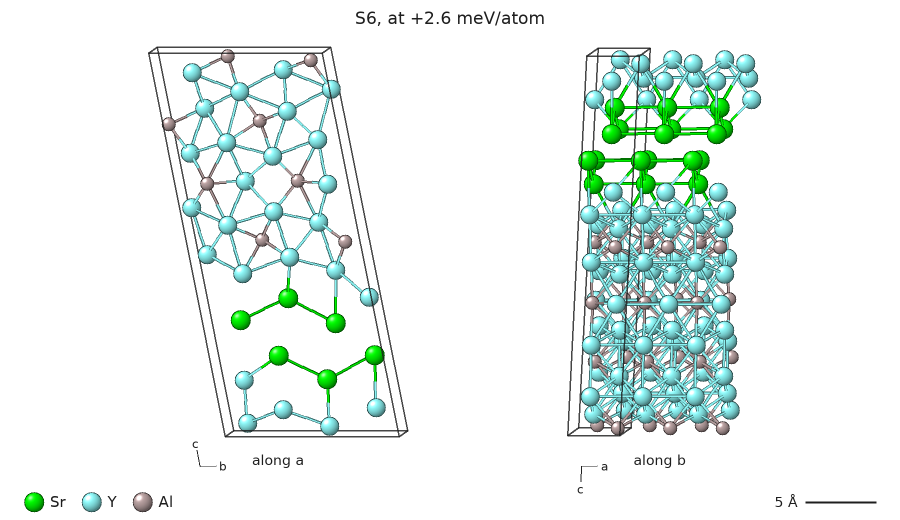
S6, at +2.6 meV/atom, seen along a (left) and along b (right), with its conventional cell outlined.

S7, with 60 atoms in the cell that was calculated:
Cm; a 12.626, b 11.171, c 26.690, α 90.0, β 94.1, γ 90.0
Sr 4b 0.137 0.830 0.373
Sr 4b 0.083 0.669 0.225
Sr 4b 0.854 0.835 0.298
Sr 2a 0.879 0.500 0.300
Sr 2a 0.609 0.500 0.227
Sr 2a 0.317 0.500 0.156
Y 4b 0.906 0.664 0.426
Y 4b 0.791 0.667 0.693
Y 4b 0.047 0.831 0.103
Y 4b 0.163 0.833 0.837
Y 4b 0.130 0.667 0.608
Y 4b 0.884 0.667 0.024
Y 4b 0.324 0.334 0.922
Y 4b 0.849 0.668 0.558
Y 4b 0.104 0.834 0.972
Y 4b 0.068 0.834 0.505
Y 4b 0.062 0.667 0.729
Y 4b 0.812 0.663 0.146
Y 4b 0.892 0.833 0.801
Y 2a 0.042 0.500 0.103
Y 2a 0.163 0.500 0.837
Y 2a 0.141 0.500 0.385
Y 2a 0.824 0.500 0.922
Y 2a 0.105 0.500 0.973
Y 2a 0.069 0.500 0.506
Y 2a 0.892 0.500 0.801
Y 2a 0.401 0.500 0.425
Y 2a 0.291 0.500 0.693
Y 2a 0.630 0.500 0.608
Y 2a 0.384 0.500 0.025
Y 2a 0.350 0.500 0.558
Y 2a 0.562 0.500 0.729
Al 4b 0.003 0.666 0.887
Al 4b 0.951 0.833 0.643
Al 4b 0.208 0.334 0.058
Al 4b 0.246 0.332 0.473
Al 2a 0.951 0.500 0.643
Al 2a 0.708 0.500 0.058
Al 2a 0.746 0.500 0.474
Al 2a 0.503 0.500 0.887
Sr has 10 to 13 neighbours at 3.42–4.35 Å; Y has 9 to 14 neighbours at 3.05–4.14 Å (uncounted ones from 3.96); Al has 8 neighbours at 3.05–3.49 Å.
Volume 31.29 Å³/atom. Energy +2.7 meV/atom.

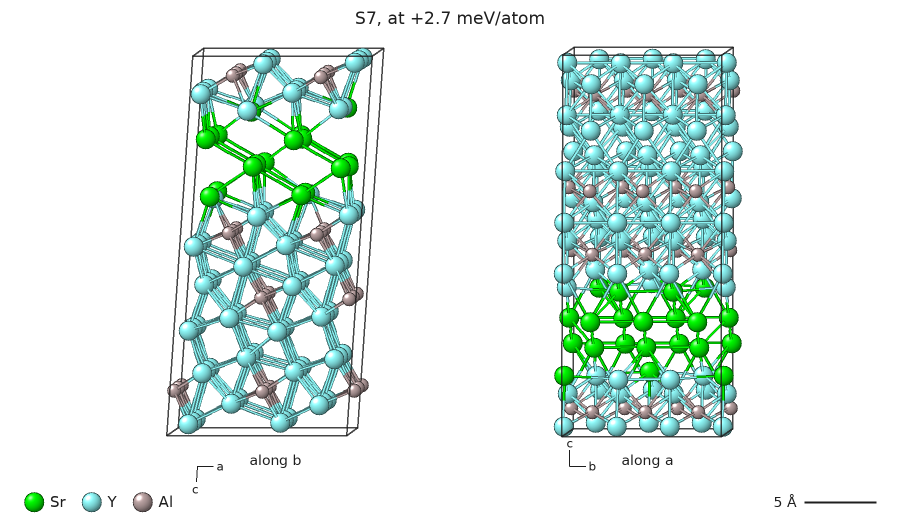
S7, at +2.7 meV/atom, seen along b (left) and along a (right), with its conventional cell outlined.

S8, with 40 atoms in the cell that was calculated:
P-1; a 6.585, b 7.442, c 26.723, α 90.4, β 93.8, γ 106.5
Sr 2i 0.267 0.714 0.468
Sr 2i 0.313 0.445 0.607
Sr 2i 0.194 0.187 0.459
Y 2i 0.858 0.077 0.661
Y 2i 0.627 0.030 0.928
Y 2i 0.334 0.948 0.621
Y 2i 0.305 0.696 0.843
Y 2i 0.817 0.086 0.259
Y 2i 0.745 0.056 0.793
Y 2i 0.170 0.666 0.964
Y 2i 0.858 0.582 0.662
Y 2i 0.627 0.530 0.928
Y 2i 0.305 0.197 0.844
Y 2i 0.815 0.587 0.260
Y 2i 0.743 0.554 0.793
Y 2i 0.169 0.166 0.964
Al 2i 0.054 0.143 0.122
Al 2i 0.946 0.359 0.878
Al 2i 0.462 0.748 0.293
Al 2i 0.536 0.750 0.708
Sr has 11 or 13 neighbours at 3.48–4.36 Å (uncounted ones from 4.45); Y has 10 to 14 neighbours at 3.06–4.02 Å (uncounted ones from 4.00); Al has 8 neighbours at 3.06–3.50 Å.
Volume 31.31 Å³/atom. Energy +2.8 meV/atom.

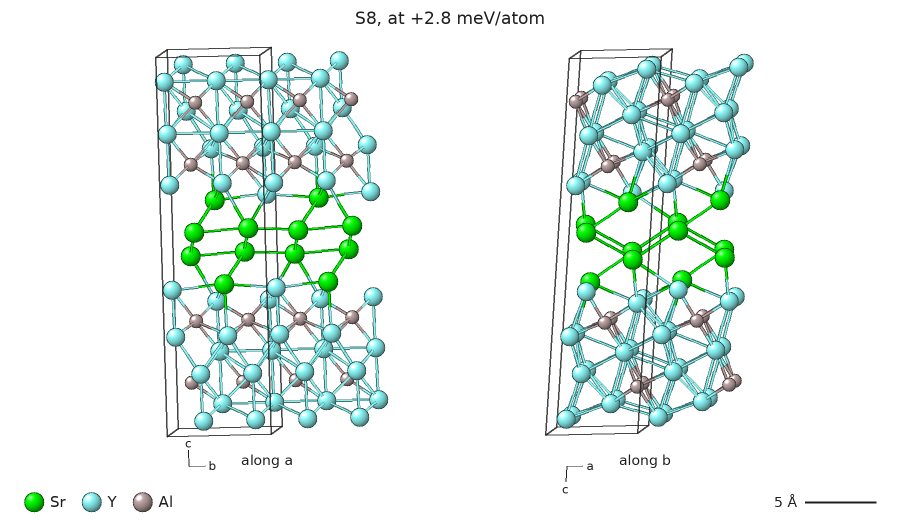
S8, at +2.8 meV/atom, seen along a (left) and along b (right), with its conventional cell outlined.

S9, with 60 atoms in the cell that was calculated:
P1; a 3.724, b 6.588, c 80.006, α 88.1, β 89.5, γ 73.6
Sr 0.433 0.606 0.899
Sr 0.170 0.117 0.923
Sr 0.697 0.092 0.872
Sr 0.899 0.994 0.260
Sr 0.022 0.550 0.591
Sr 0.285 0.035 0.566
Sr 0.999 0.494 0.233
Sr 0.594 0.502 0.284
Sr 0.659 0.020 0.209
Y 0.249 0.056 0.694
Y 0.984 0.582 0.707
Y 0.336 0.866 0.734
Y 0.063 0.406 0.752
Y 0.796 0.934 0.768
Y 0.148 0.220 0.795
Y 0.608 0.287 0.829
Y 0.883 0.745 0.810
Y 0.898 0.651 0.947
Y 0.953 0.587 0.855
Y 0.627 0.187 0.962
Y 0.566 0.431 0.671
Y 0.983 0.465 0.990
Y 0.836 0.000 0.387
Y 0.571 0.526 0.400
Y 0.923 0.810 0.427
Y 0.651 0.349 0.445
Y 0.383 0.878 0.461
Y 0.735 0.164 0.487
Y 0.196 0.228 0.522
Y 0.469 0.689 0.503
Y 0.750 0.085 0.615
Y 0.541 0.529 0.547
Y 0.478 0.623 0.630
Y 0.151 0.379 0.363
Y 0.833 0.901 0.658
Y 0.396 0.626 0.026
Y 0.127 0.160 0.038
Y 0.478 0.447 0.068
Y 0.209 0.982 0.081
Y 0.898 0.596 0.105
Y 0.211 0.962 0.129
Y 0.126 0.117 0.170
Y 0.480 0.420 0.142
Y 0.335 0.034 0.308
Y 0.401 0.573 0.185
Y 0.061 0.569 0.323
Y 0.715 0.997 0.002
Y 0.418 0.848 0.351
Al 0.311 0.815 0.975
Al 0.651 0.241 0.723
Al 0.473 0.575 0.781
Al 0.292 0.916 0.839
Al 0.162 0.251 0.642
Al 0.238 0.184 0.416
Al 0.060 0.519 0.474
Al 0.878 0.860 0.532
Al 0.746 0.199 0.336
Al 0.801 0.806 0.053
Al 0.590 0.211 0.105
Al 0.808 0.760 0.157
Sr has 9 to 12 neighbours at 3.52–4.44 Å (uncounted ones from 3.50, among them Al); Y has 12 to 14 neighbours at 3.05–4.37 Å (uncounted ones from 3.88); Al has 8 neighbours at 3.05–3.52 Å.
Volume 31.36 Å³/atom. Energy +2.8 meV/atom.

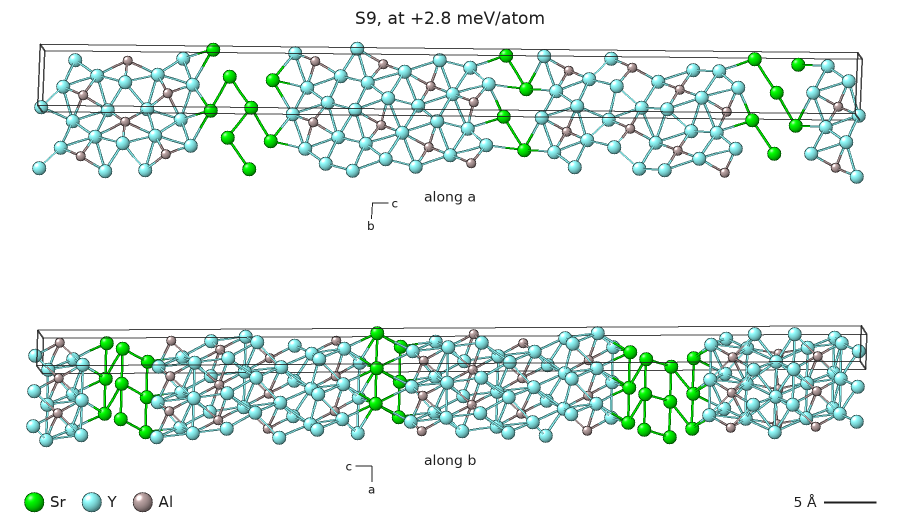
S9, at +2.8 meV/atom, seen along a (above) and along b (below), with its conventional cell outlined.

S10, with 60 atoms in the cell that was calculated:
P1; a 3.720, b 6.567, c 80.191, α 89.5, β 88.7, γ 73.5
Sr 0.878 0.810 0.770
Sr 0.426 0.770 0.719
Sr 0.603 0.330 0.795
Sr 0.152 0.290 0.745
Sr 0.700 0.251 0.696
Sr 0.159 0.614 0.415
Sr 0.904 0.421 0.104
Sr 0.176 0.902 0.079
Sr 0.631 0.942 0.128
Y 0.325 0.863 0.816
Y 0.940 0.470 0.980
Y 0.600 0.175 0.954
Y 0.874 0.642 0.938
Y 0.155 0.097 0.920
Y 0.819 0.797 0.892
Y 0.753 0.972 0.851
Y 0.089 0.270 0.880
Y 0.983 0.708 0.671
Y 0.028 0.435 0.836
Y 0.261 0.167 0.656
Y 0.666 0.002 0.997
Y 0.388 0.541 0.014
Y 0.519 0.716 0.592
Y 0.790 0.186 0.580
Y 0.451 0.892 0.552
Y 0.732 0.347 0.535
Y 0.008 0.812 0.518
Y 0.668 0.518 0.492
Y 0.942 0.986 0.476
Y 0.226 0.435 0.458
Y 0.444 0.068 0.390
Y 0.894 0.127 0.431
Y 0.725 0.521 0.375
Y 0.193 0.344 0.616
Y 0.919 0.879 0.628
Y 0.983 0.065 0.311
Y 0.254 0.535 0.298
Y 0.915 0.240 0.270
Y 0.196 0.694 0.253
Y 0.477 0.148 0.237
Y 0.141 0.847 0.208
Y 0.070 0.027 0.167
Y 0.410 0.319 0.196
Y 0.457 0.362 0.055
Y 0.349 0.484 0.152
Y 0.729 0.834 0.040
Y 0.657 0.696 0.334
Y 0.383 0.232 0.347
Al 0.584 0.534 0.644
Al 0.270 0.822 0.967
Al 0.478 0.464 0.909
Al 0.426 0.613 0.864
Al 0.047 0.888 0.362
Al 0.131 0.522 0.563
Al 0.337 0.167 0.506
Al 0.545 0.807 0.448
Al 0.063 0.180 0.026
Al 0.594 0.870 0.282
Al 0.800 0.514 0.225
Al 0.747 0.661 0.179
Sr has 10 to 12 neighbours at 3.48–4.41 Å (uncounted ones from 3.50, among them Al); Y has 11 to 14 neighbours at 3.07–4.33 Å (uncounted ones from 3.93); Al has 8 neighbours at 3.07–3.50 Å.
Volume 31.31 Å³/atom. Energy +2.9 meV/atom.

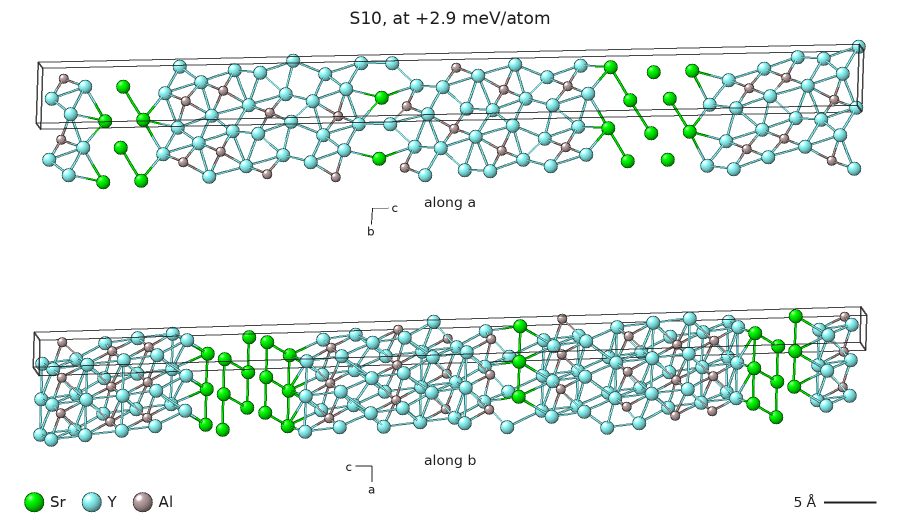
S10, at +2.9 meV/atom, seen along a (above) and along b (below), with its conventional cell outlined.

S11, with 40 atoms in the cell that was calculated:
P1; a 3.716, b 6.591, c 53.809, α 89.5, β 88.5, γ 73.6
Sr 0.855 0.174 0.344
Sr 0.975 0.660 0.384
Sr 0.577 0.691 0.310
Sr 0.634 0.177 0.420
Sr 0.247 0.673 0.881
Sr 0.977 0.191 0.847
Y 0.421 0.223 0.037
Y 0.146 0.762 0.055
Y 0.480 0.060 0.099
Y 0.203 0.600 0.118
Y 0.878 0.225 0.154
Y 0.177 0.600 0.190
Y 0.066 0.772 0.251
Y 0.437 0.063 0.209
Y 0.361 0.719 0.456
Y 0.330 0.234 0.273
Y 0.077 0.261 0.478
Y 0.753 0.585 0.002
Y 0.029 0.046 0.983
Y 0.809 0.726 0.573
Y 0.533 0.264 0.591
Y 0.867 0.563 0.636
Y 0.591 0.103 0.655
Y 0.266 0.727 0.691
Y 0.566 0.102 0.727
Y 0.459 0.272 0.788
Y 0.829 0.564 0.746
Y 0.966 0.221 0.920
Y 0.722 0.734 0.809
Y 0.688 0.757 0.941
Y 0.142 0.087 0.538
Y 0.418 0.550 0.520
Al 0.755 0.894 0.497
Al 0.812 0.413 0.077
Al 0.571 0.839 0.154
Al 0.756 0.410 0.231
Al 0.363 0.394 0.961
Al 0.199 0.917 0.614
Al 0.958 0.342 0.691
Al 0.147 0.911 0.768
Sr has 11 or 12 neighbours at 3.67–4.42 Å (uncounted ones from 4.52, among them Al); Y has 12 or 13 neighbours at 3.06–4.39 Å (uncounted ones from 3.89); Al has 8 neighbours at 3.06–3.27 Å.
Volume 31.61 Å³/atom. Energy +3.0 meV/atom.

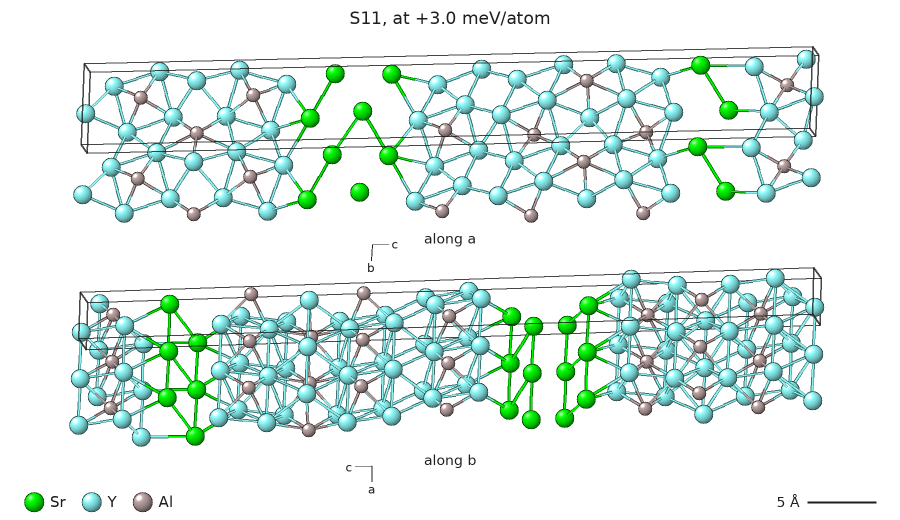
S11, at +3.0 meV/atom, seen along a (above) and along b (below), with its conventional cell outlined.

S12, with 60 atoms in the cell that was calculated:
Cm; a 12.530, b 11.276, c 26.726, α 90.0, β 95.8, γ 90.0
Sr 2a 0.260 0.500 0.569
Sr 4b 0.010 0.835 0.494
Sr 4b 0.228 0.328 0.426
Sr 2a 0.559 0.500 0.637
Sr 4b 0.789 0.668 0.569
Sr 2a 0.986 0.500 0.488
Y 4b 0.941 0.832 0.129
Y 4b 0.000 0.833 0.001
Y 2a 0.277 0.500 0.052
Y 4b 0.223 0.333 0.950
Y 4b 0.282 0.334 0.823
Y 2a 0.059 0.500 0.873
Y 4b 0.001 0.333 0.770
Y 4b 0.065 0.337 0.649
Y 4b 0.833 0.830 0.692
Y 2a 0.441 0.500 0.354
Y 2a 0.162 0.500 0.310
Y 2a 0.498 0.500 0.231
Y 2a 0.218 0.500 0.180
Y 2a 0.941 0.500 0.130
Y 2a 0.000 0.500 0.001
Y 4b 0.776 0.666 0.052
Y 2a 0.723 0.500 0.950
Y 2a 0.781 0.500 0.822
Y 4b 0.059 0.166 0.872
Y 2a 0.500 0.500 0.770
Y 2a 0.839 0.500 0.692
Y 4b 0.932 0.663 0.354
Y 2a 0.719 0.500 0.418
Y 4b 0.161 0.166 0.310
Y 4b 0.998 0.667 0.232
Y 4b 0.718 0.667 0.180
Al 4b 0.109 0.334 0.090
Al 2a 0.391 0.500 0.912
Al 2a 0.174 0.500 0.736
Al 4b 0.326 0.334 0.267
Al 2a 0.608 0.500 0.090
Al 4b 0.892 0.667 0.912
Al 4b 0.674 0.665 0.737
Al 2a 0.824 0.500 0.266
Sr has 10 to 13 neighbours at 3.44–4.30 Å; Y has 10 to 14 neighbours at 3.06–4.19 Å (uncounted ones from 4.04); Al has 8 neighbours at 3.06–3.44 Å.
Volume 31.31 Å³/atom. Energy +3.2 meV/atom.

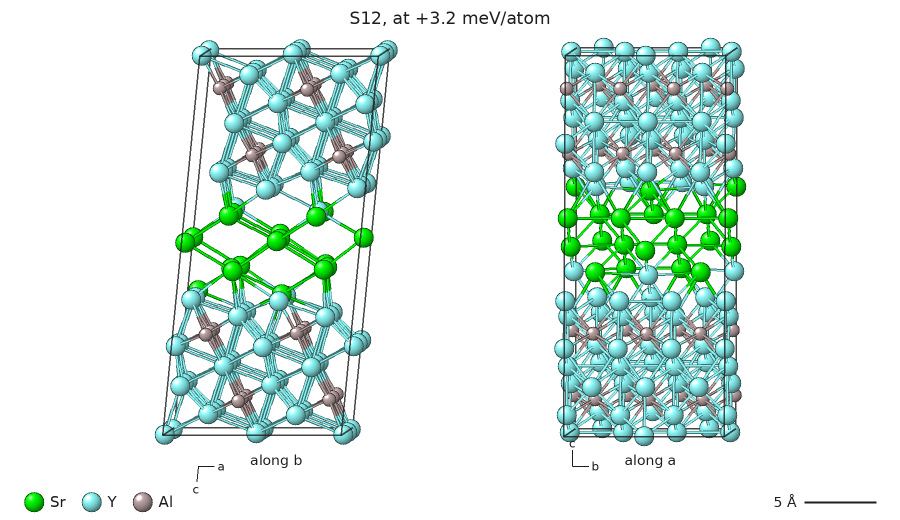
S12, at +3.2 meV/atom, seen along b (left) and along a (right), with its conventional cell outlined.

S13, with 40 atoms in the cell that was calculated:
P1; a 3.736, b 6.574, c 53.142, α 87.4, β 88.0, γ 73.5
Sr 0.703 0.519 0.372
Sr 0.429 0.031 0.409
Sr 0.004 0.457 0.832
Sr 0.455 0.479 0.907
Sr 0.178 0.991 0.946
Sr 0.731 0.967 0.869
Y 0.259 0.465 0.312
Y 0.142 0.831 0.179
Y 0.163 0.535 0.437
Y 0.017 0.153 0.107
Y 0.987 0.988 0.334
Y 0.480 0.114 0.221
Y 0.495 0.833 0.475
Y 0.680 0.870 0.064
Y 0.198 0.652 0.247
Y 0.960 0.333 0.040
Y 0.919 0.185 0.273
Y 0.414 0.306 0.161
Y 0.745 0.680 0.125
Y 0.850 0.851 0.748
Y 0.727 0.227 0.618
Y 0.912 0.496 0.973
Y 0.278 0.177 0.566
Y 0.581 0.368 0.769
Y 0.066 0.511 0.656
Y 0.244 0.793 0.012
Y 0.939 0.893 0.527
Y 0.791 0.036 0.682
Y 0.213 0.370 0.503
Y 0.511 0.569 0.708
Y 0.282 0.934 0.801
Y 0.002 0.703 0.592
Al 0.357 0.497 0.082
Al 0.801 0.489 0.204
Al 0.818 0.201 0.461
Al 0.593 0.819 0.291
Al 0.607 0.538 0.548
Al 0.397 0.869 0.637
Al 0.567 0.163 0.997
Al 0.187 0.200 0.725
Sr has 9 to 12 neighbours at 3.53–4.43 Å (uncounted ones from 3.49, among them Al); Y has 11 to 14 neighbours at 3.05–4.09 Å (uncounted ones from 3.94); Al has 8 neighbours at 3.05–3.52 Å.
Volume 31.25 Å³/atom. Energy +3.2 meV/atom.

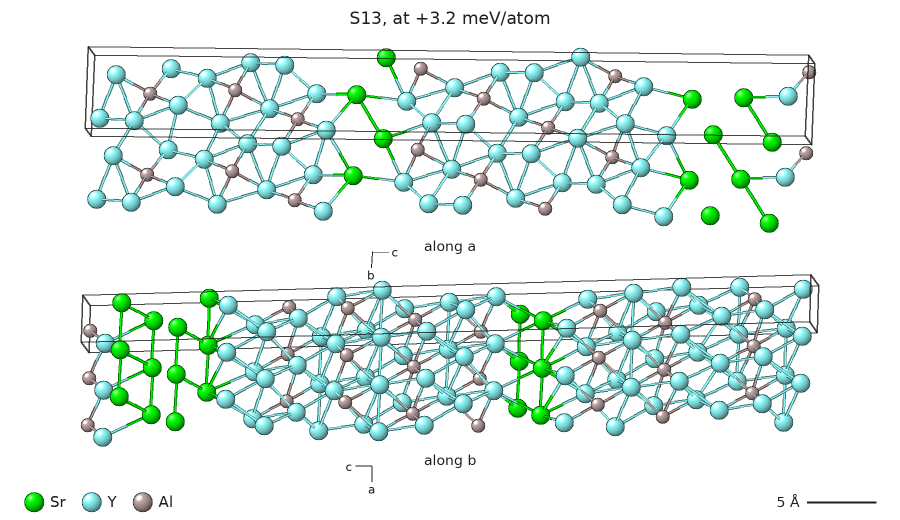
S13, at +3.2 meV/atom, seen along a (above) and along b (below), with its conventional cell outlined.

S14, with 20 atoms in the cell that was calculated:
P1; a 3.729, b 6.597, c 26.883, α 87.5, β 86.0, γ 73.6
Sr 0.652 0.209 0.552
Sr 0.425 0.740 0.476
Sr 0.196 0.269 0.405
Y 0.567 0.836 0.095
Y 0.891 0.669 0.613
Y 0.914 0.216 0.021
Y 0.197 0.684 0.986
Y 0.265 0.693 0.841
Y 0.545 0.063 0.912
Y 0.013 0.235 0.804
Y 0.154 0.079 0.676
Y 0.403 0.541 0.717
Y 0.956 0.822 0.333
Y 0.706 0.366 0.289
Y 0.098 0.666 0.204
Y 0.846 0.207 0.167
Al 0.261 0.450 0.093
Al 0.850 0.449 0.914
Al 0.707 0.892 0.759
Al 0.405 0.008 0.250
Sr has 12 neighbours at 3.68–4.36 Å; Y has 12 or 13 neighbours at 3.08–4.30 Å (uncounted ones from 3.88); Al has 8 neighbours at 3.08–3.31 Å.
Volume 31.64 Å³/atom. Energy +3.3 meV/atom.

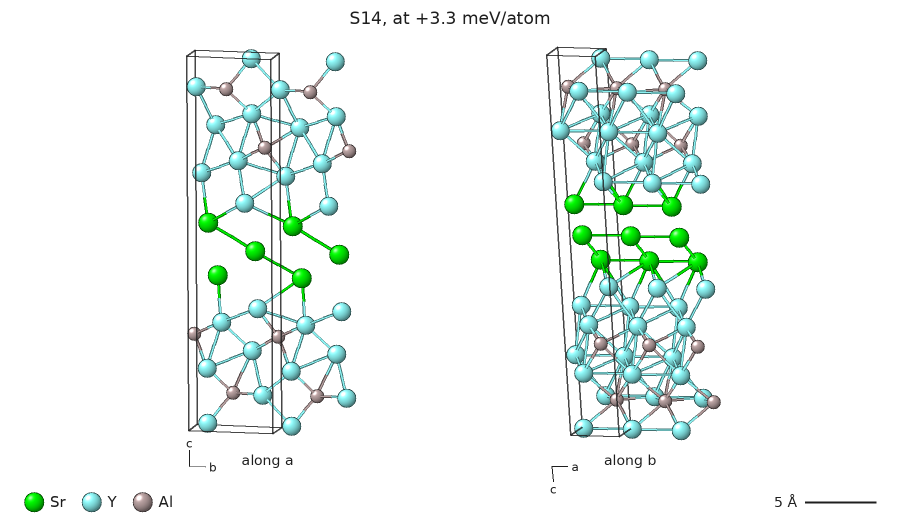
S14, at +3.3 meV/atom, seen along a (left) and along b (right), with its conventional cell outlined.

S15, with 20 atoms in the cell that was calculated:
Cm; a 12.576, b 3.748, c 26.625, α 90.0, β 95.3, γ 90.0
Sr 2a 0.939 0.500 0.472
Sr 2a 0.715 0.000 0.546
Sr 2a 0.994 0.000 0.626
Y 2a 0.991 0.500 0.861
Y 2a 0.931 0.500 0.991
Y 2a 0.654 0.500 0.940
Y 2a 0.707 0.000 0.042
Y 2a 0.646 0.000 0.170
Y 2a 0.870 0.500 0.120
Y 2a 0.926 0.000 0.222
Y 2a 0.860 0.000 0.345
Y 2a 0.589 0.000 0.302
Y 2a 0.761 0.500 0.679
Y 2a 0.660 0.500 0.408
Y 2a 0.931 0.000 0.758
Y 2a 0.716 0.500 0.813
Al 2a 0.824 0.000 0.902
Al 2a 0.538 0.500 0.080
Al 2a 0.752 0.500 0.257
Al 2a 0.609 0.000 0.728
Sr has 9 to 12 neighbours at 3.53–4.12 Å (uncounted ones from 3.50, among them Al); Y has 12 to 14 neighbours at 3.06–4.12 Å (uncounted ones from 3.96); Al has 8 neighbours at 3.06–3.50 Å.
Volume 31.23 Å³/atom. Energy +3.3 meV/atom.

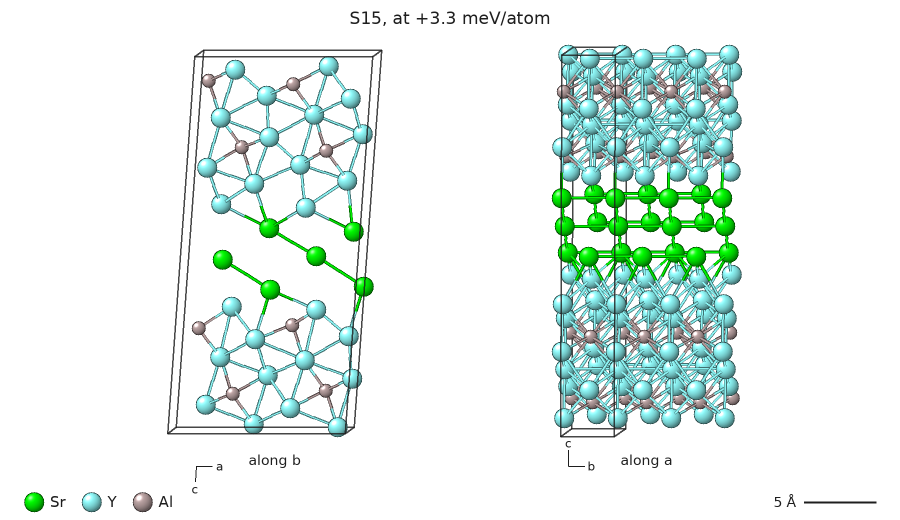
S15, at +3.3 meV/atom, seen along b (left) and along a (right), with its conventional cell outlined.

S16, with 40 atoms in the cell that was calculated:
P1; a 3.724, b 6.585, c 53.493, α 88.3, β 89.8, γ 73.6
Sr 0.180 0.229 0.654
Sr 0.936 0.759 0.615
Sr 0.493 0.701 0.690
Sr 0.665 0.287 0.579
Sr 0.046 0.577 0.120
Sr 0.311 0.042 0.157
Y 0.260 0.167 0.965
Y 0.989 0.710 0.947
Y 0.335 0.020 0.902
Y 0.064 0.565 0.883
Y 0.748 0.199 0.847
Y 0.056 0.584 0.811
Y 0.964 0.771 0.749
Y 0.323 0.051 0.792
Y 0.391 0.840 0.543
Y 0.233 0.241 0.728
Y 0.118 0.388 0.521
Y 0.581 0.520 0.000
Y 0.851 0.979 0.019
Y 0.882 0.870 0.425
Y 0.615 0.405 0.406
Y 0.965 0.712 0.365
Y 0.690 0.264 0.339
Y 0.421 0.805 0.314
Y 0.770 0.112 0.274
Y 0.227 0.202 0.223
Y 0.502 0.649 0.251
Y 0.772 0.130 0.083
Y 0.569 0.522 0.185
Y 0.498 0.680 0.061
Y 0.201 0.229 0.460
Y 0.470 0.688 0.479
Al 0.799 0.027 0.502
Al 0.661 0.368 0.924
Al 0.440 0.814 0.847
Al 0.647 0.405 0.770
Al 0.181 0.316 0.042
Al 0.281 0.077 0.381
Al 0.096 0.456 0.295
Al 0.908 0.842 0.208
Sr has 9 to 12 neighbours at 3.56–4.40 Å (uncounted ones from 3.52, among them Al); Y has 12 to 14 neighbours at 3.05–4.37 Å (uncounted ones from 3.88); Al has 8 neighbours at 3.05–3.52 Å.
Volume 31.45 Å³/atom. Energy +3.6 meV/atom.

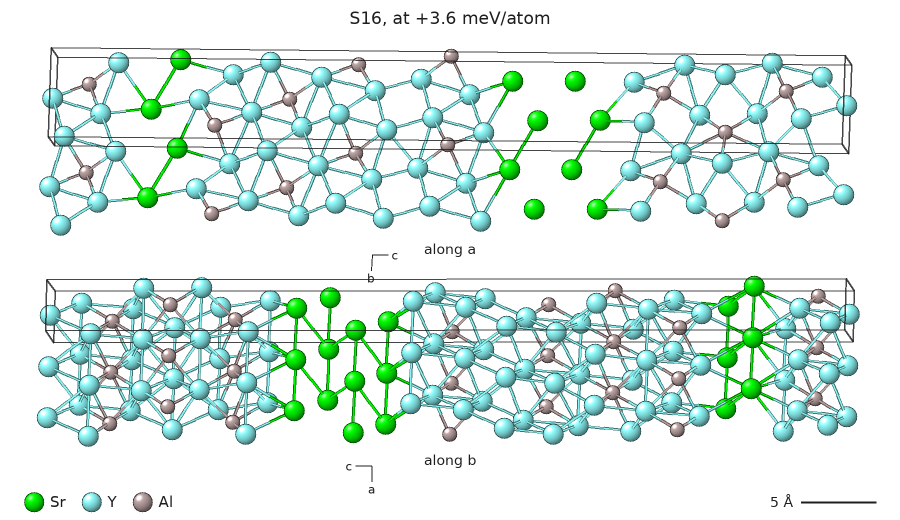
S16, at +3.6 meV/atom, seen along a (above) and along b (below), with its conventional cell outlined.

S17, with 40 atoms in the cell that was calculated:
P1; a 3.719, b 12.613, c 26.968, α 89.7, β 90.0, γ 90.0
Sr 0.264 0.525 0.728
Sr 0.973 0.775 0.802
Sr 0.591 0.775 0.655
Sr 0.292 0.025 0.728
Sr 0.593 0.275 0.801
Sr 0.973 0.275 0.655
Y 0.033 0.546 0.109
Y 0.033 0.816 0.145
Y 0.533 0.964 0.234
Y 0.033 0.734 0.272
Y 0.533 0.545 0.343
Y 0.034 0.732 0.416
Y 0.042 0.817 0.537
Y 0.534 0.963 0.453
Y 0.532 0.546 0.875
Y 0.033 0.548 0.580
Y 0.524 0.816 0.919
Y 0.532 0.727 0.040
Y 0.032 0.959 0.003
Y 0.533 0.046 0.110
Y 0.533 0.316 0.145
Y 0.033 0.464 0.235
Y 0.533 0.234 0.272
Y 0.033 0.045 0.343
Y 0.532 0.232 0.416
Y 0.523 0.317 0.537
Y 0.031 0.463 0.453
Y 0.035 0.046 0.875
Y 0.532 0.048 0.580
Y 0.042 0.316 0.919
Y 0.034 0.227 0.040
Y 0.534 0.459 0.003
Al 0.030 0.632 0.957
Al 0.533 0.641 0.191
Al 0.533 0.852 0.343
Al 0.535 0.636 0.498
Al 0.536 0.132 0.957
Al 0.033 0.141 0.191
Al 0.033 0.352 0.343
Al 0.030 0.136 0.498
Sr has 8 or 10 neighbours at 3.62–4.20 Å; Y has 12 or 13 neighbours at 3.06–4.23 Å (uncounted ones from 3.87); Al has 8 neighbours at 3.06–3.27 Å.
Volume 31.63 Å³/atom. Energy +3.6 meV/atom.

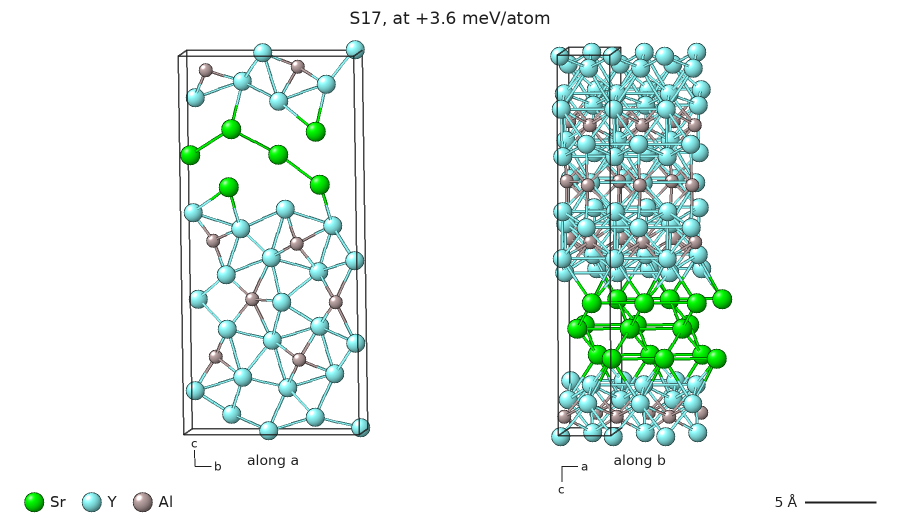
S17, at +3.6 meV/atom, seen along a (left) and along b (right), with its conventional cell outlined.

S18, with 40 atoms in the cell that was calculated:
P1; a 3.721, b 12.551, c 27.725, α 102.3, β 93.8, γ 90.0
Sr 0.736 0.173 0.272
Sr 0.479 0.394 0.198
Sr 0.184 0.451 0.346
Sr 0.967 0.673 0.272
Sr 0.151 0.894 0.198
Sr 0.605 0.952 0.346
Y 0.480 0.125 0.031
Y 0.917 0.482 0.901
Y 0.894 0.731 0.850
Y 0.352 0.839 0.766
Y 0.835 0.587 0.731
Y 0.299 0.365 0.657
Y 0.764 0.519 0.585
Y 0.709 0.548 0.464
Y 0.246 0.732 0.548
Y 0.026 0.128 0.135
Y 0.684 0.260 0.421
Y 0.992 0.383 0.072
Y 0.444 0.735 0.951
Y 0.986 0.625 0.031
Y 0.419 0.982 0.901
Y 0.393 0.231 0.850
Y 0.852 0.339 0.766
Y 0.335 0.087 0.731
Y 0.798 0.865 0.657
Y 0.262 0.019 0.585
Y 0.197 0.048 0.464
Y 0.744 0.232 0.548
Y 0.542 0.628 0.135
Y 0.181 0.760 0.421
Y 0.513 0.883 0.072
Y 0.943 0.235 0.951
Al 0.376 0.530 0.816
Al 0.299 0.671 0.658
Al 0.225 0.386 0.504
Al 0.961 0.933 0.985
Al 0.877 0.030 0.816
Al 0.798 0.171 0.658
Al 0.721 0.885 0.504
Al 0.459 0.433 0.985
Sr has 10 or 11 neighbours at 3.65–4.29 Å; Y has 11 to 14 neighbours at 3.07–4.07 Å (uncounted ones from 3.83); Al has 8 neighbours at 3.07–3.29 Å.
Volume 31.56 Å³/atom. Energy +3.9 meV/atom.

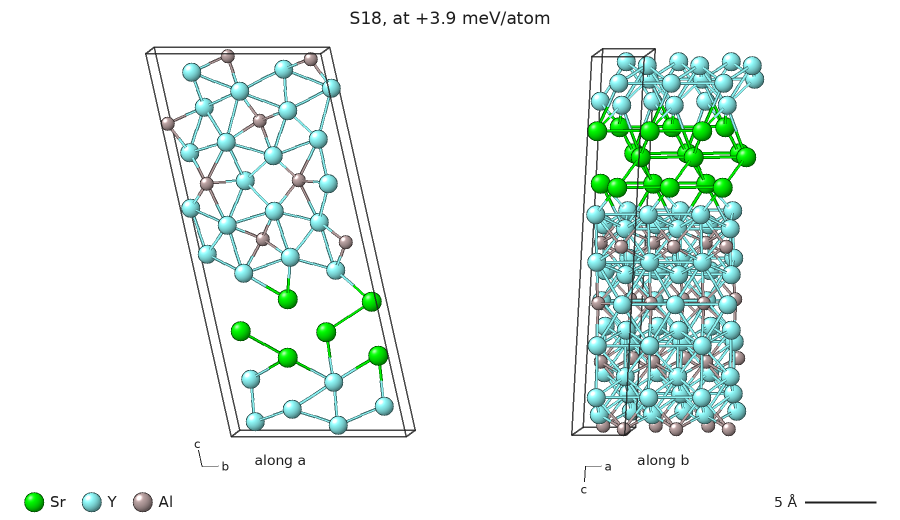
S18, at +3.9 meV/atom, seen along a (left) and along b (right), with its conventional cell outlined.

S19, with 40 atoms in the cell that was calculated:
P1; a 3.721, b 6.612, c 53.200, α 88.1, β 90.0, γ 73.7
Sr 0.626 0.823 0.382
Sr 0.370 0.338 0.422
Sr 0.878 0.312 0.347
Sr 0.412 0.248 0.883
Sr 0.156 0.761 0.923
Sr 0.672 0.738 0.848
Y 0.406 0.257 0.288
Y 0.227 0.616 0.155
Y 0.114 0.851 0.448
Y 0.069 0.933 0.083
Y 0.145 0.779 0.310
Y 0.585 0.900 0.197
Y 0.465 0.149 0.492
Y 0.712 0.647 0.040
Y 0.315 0.441 0.223
Y 0.981 0.109 0.016
Y 0.048 0.974 0.248
Y 0.490 0.090 0.137
Y 0.805 0.459 0.101
Y 0.207 0.670 0.789
Y 0.104 0.877 0.652
Y 0.903 0.266 0.949
Y 0.208 0.667 0.586
Y 0.940 0.203 0.811
Y 0.423 0.238 0.691
Y 0.252 0.566 0.989
Y 0.888 0.306 0.547
Y 0.112 0.859 0.728
Y 0.197 0.687 0.511
Y 0.846 0.392 0.746
Y 0.828 0.429 0.638
Y 0.484 0.116 0.600
Al 0.398 0.275 0.058
Al 0.898 0.275 0.180
Al 0.789 0.502 0.470
Al 0.730 0.609 0.266
Al 0.586 0.911 0.547
Al 0.724 0.635 0.691
Al 0.568 0.936 0.974
Al 0.522 0.040 0.769
Sr has 9 to 12 neighbours at 3.37–4.42 Å (uncounted ones from 3.49); Y has 11 to 14 neighbours at 3.06–4.27 Å (uncounted ones from 3.82); Al has 8 neighbours at 3.06–3.50 Å.
Volume 31.38 Å³/atom. Energy +3.9 meV/atom.

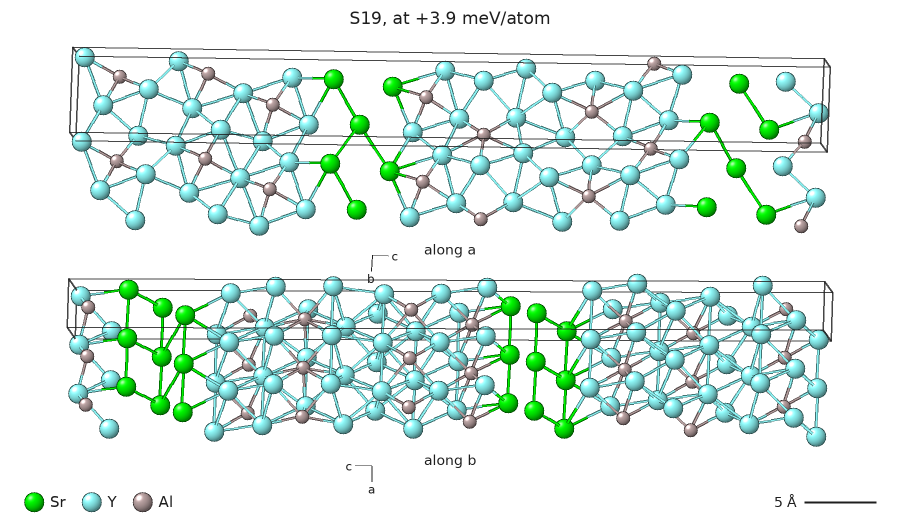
S19, at +3.9 meV/atom, seen along a (above) and along b (below), with its conventional cell outlined.

S20, with 60 atoms in the cell that was calculated:
P1; a 3.719, b 19.023, c 27.788, α 76.0, β 86.3, γ 84.4
Sr 0.244 0.559 0.269
Sr 0.168 0.413 0.198
Sr 0.714 0.371 0.344
Sr 0.541 0.895 0.268
Sr 0.580 0.747 0.198
Sr 0.004 0.706 0.344
Sr 0.584 0.226 0.271
Sr 0.937 0.083 0.199
Sr 0.287 0.037 0.345
Y 0.920 0.338 0.891
Y 0.022 0.171 0.854
Y 0.599 0.103 0.766
Y 0.034 0.269 0.728
Y 0.494 0.419 0.656
Y 0.081 0.319 0.584
Y 0.154 0.303 0.462
Y 0.669 0.177 0.547
Y 0.675 0.592 0.126
Y 0.072 0.497 0.419
Y 0.771 0.427 0.081
Y 0.460 0.193 0.961
Y 0.029 0.026 0.998
Y 0.252 0.671 0.891
Y 0.353 0.504 0.854
Y 0.931 0.436 0.765
Y 0.366 0.602 0.728
Y 0.826 0.752 0.657
Y 0.411 0.652 0.584
Y 0.480 0.637 0.462
Y 0.003 0.511 0.547
Y 0.023 0.925 0.127
Y 0.397 0.830 0.420
Y 0.119 0.760 0.081
Y 0.789 0.527 0.960
Y 0.354 0.360 0.997
Y 0.588 0.005 0.891
Y 0.688 0.838 0.855
Y 0.265 0.769 0.766
Y 0.700 0.935 0.729
Y 0.160 0.085 0.657
Y 0.744 0.985 0.584
Y 0.802 0.970 0.463
Y 0.330 0.844 0.547
Y 0.344 0.259 0.125
Y 0.736 0.163 0.420
Y 0.459 0.093 0.082
Y 0.127 0.860 0.961
Y 0.689 0.693 0.997
Al 0.228 0.563 0.043
Al 0.477 0.303 0.809
Al 0.597 0.214 0.656
Al 0.577 0.411 0.502
Al 0.572 0.895 0.044
Al 0.810 0.636 0.809
Al 0.929 0.547 0.656
Al 0.903 0.744 0.502
Al 0.902 0.229 0.043
Al 0.144 0.970 0.810
Al 0.262 0.881 0.657
Al 0.237 0.077 0.502
Sr has 10 to 12 neighbours at 3.61–4.40 Å; Y has 12 or 13 neighbours at 3.06–4.38 Å (uncounted ones from 3.87); Al has 8 neighbours at 3.06–3.27 Å.
Volume 31.62 Å³/atom. Energy +4.1 meV/atom.

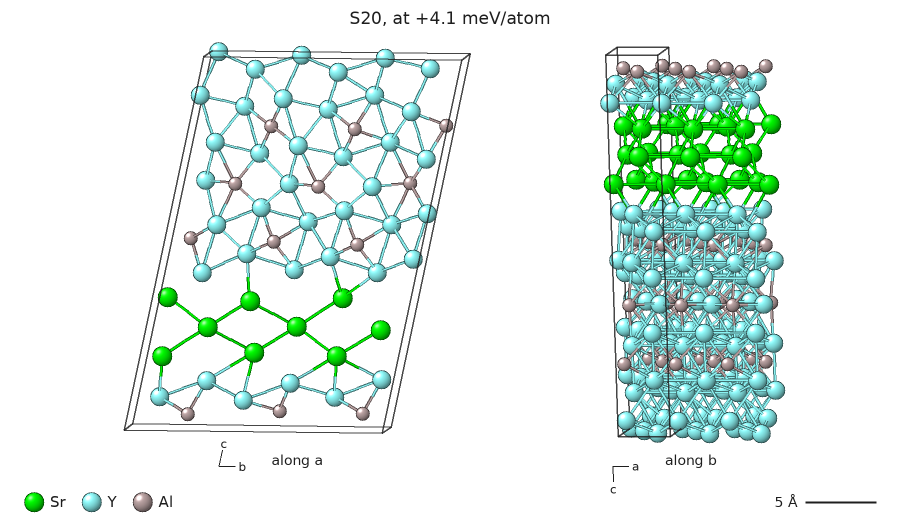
S20, at +4.1 meV/atom, seen along a (left) and along b (right), with its conventional cell outlined.

S21, with 20 atoms in the cell that was calculated:
P1; a 3.738, b 6.570, c 26.614, α 85.7, β 90.0, γ 73.5
Sr 0.244 0.577 0.931
Sr 0.520 0.032 0.002
Sr 0.796 0.479 0.081
Y 0.601 0.867 0.370
Y 0.541 0.985 0.503
Y 0.262 0.545 0.451
Y 0.816 0.435 0.554
Y 0.751 0.564 0.682
Y 0.477 0.113 0.632
Y 0.030 0.007 0.734
Y 0.961 0.145 0.857
Y 0.689 0.688 0.813
Y 0.066 0.940 0.136
Y 0.011 0.048 0.262
Y 0.328 0.413 0.329
Y 0.733 0.604 0.220
Al 0.939 0.190 0.417
Al 0.146 0.775 0.593
Al 0.355 0.357 0.770
Al 0.401 0.269 0.179
Sr has 11 or 12 neighbours at 3.38–4.42 Å (uncounted ones from 4.41); Y has 11 to 14 neighbours at 3.08–4.02 Å (uncounted ones from 4.07); Al has 8 neighbours at 3.08–3.38 Å.
Volume 31.23 Å³/atom. Energy +4.1 meV/atom.

S22, with 60 atoms in the cell that was calculated:
P1; a 3.708, b 6.572, c 80.442, α 89.0, β 88.7, γ 73.6
Sr 0.426 0.011 0.765
Sr 0.698 0.495 0.740
Sr 0.149 0.529 0.789
Sr 0.422 0.349 0.432
Sr 0.691 0.831 0.405
Sr 0.152 0.866 0.455
Sr 0.416 0.680 0.096
Sr 0.689 0.163 0.074
Sr 0.961 0.314 0.382
Y 0.505 0.632 0.971
Y 0.776 0.102 0.959
Y 0.435 0.811 0.931
Y 0.716 0.267 0.914
Y 0.996 0.723 0.897
Y 0.659 0.424 0.869
Y 0.588 0.609 0.828
Y 0.929 0.898 0.856
Y 0.980 0.957 0.717
Y 0.866 0.068 0.813
Y 0.258 0.416 0.701
Y 0.178 0.263 0.994
Y 0.905 0.797 0.007
Y 0.514 0.968 0.637
Y 0.784 0.439 0.625
Y 0.444 0.148 0.597
Y 0.724 0.604 0.580
Y 0.004 0.060 0.563
Y 0.666 0.762 0.535
Y 0.593 0.946 0.494
Y 0.935 0.235 0.523
Y 0.242 0.774 0.358
Y 0.870 0.406 0.479
Y 0.520 0.234 0.343
Y 0.187 0.598 0.661
Y 0.915 0.131 0.673
Y 0.776 0.785 0.279
Y 0.046 0.256 0.266
Y 0.705 0.964 0.239
Y 0.986 0.420 0.221
Y 0.265 0.876 0.205
Y 0.928 0.578 0.177
Y 0.857 0.761 0.135
Y 0.198 0.051 0.164
Y 0.971 0.622 0.050
Y 0.134 0.221 0.121
Y 0.249 0.082 0.035
Y 0.449 0.415 0.302
Y 0.176 0.949 0.315
Al 0.579 0.786 0.689
Al 0.116 0.439 0.942
Al 0.318 0.090 0.886
Al 0.265 0.242 0.840
Al 0.841 0.603 0.330
Al 0.124 0.776 0.608
Al 0.326 0.427 0.552
Al 0.270 0.580 0.507
Al 0.571 0.450 0.022
Al 0.386 0.592 0.250
Al 0.588 0.243 0.193
Al 0.532 0.397 0.148
Sr has 12 neighbours at 3.67–4.42 Å (uncounted ones from 4.47, among them Al); Y has 12 to 14 neighbours at 3.08–4.32 Å (uncounted ones from 4.02); Al has 8 neighbours at 3.08–3.25 Å.
Volume 31.34 Å³/atom. Energy +4.1 meV/atom.

S23, with 20 atoms in the cell that was calculated:
P1; a 3.723, b 6.556, c 26.963, α 89.5, β 89.9, γ 73.5
Sr 0.425 0.069 0.271
Sr 0.168 0.590 0.197
Sr 0.701 0.546 0.346
Y 0.351 0.228 0.031
Y 0.433 0.069 0.901
Y 0.161 0.616 0.850
Y 0.513 0.914 0.767
Y 0.248 0.445 0.731
Y 0.936 0.072 0.657
Y 0.249 0.449 0.585
Y 0.162 0.625 0.463
Y 0.518 0.912 0.548
Y 0.900 0.124 0.136
Y 0.431 0.092 0.421
Y 0.613 0.703 0.072
Y 0.704 0.525 0.952
Al 0.845 0.248 0.816
Al 0.631 0.684 0.658
Al 0.844 0.262 0.504
Al 0.022 0.888 0.986
Sr has 11 or 12 neighbours at 3.71–4.45 Å; Y has 12 to 14 neighbours at 3.07–4.10 Å (uncounted ones from 3.85); Al has 8 neighbours at 3.07–3.28 Å.
Volume 31.55 Å³/atom. Energy +4.2 meV/atom.

S24, with 60 atoms in the cell that was calculated:
P1; a 3.722, b 18.945, c 27.696, α 77.2, β 86.4, γ 84.4
Sr 0.198 0.777 0.727
Sr 0.219 0.926 0.800
Sr 0.700 0.961 0.652
Sr 0.871 0.442 0.727
Sr 0.805 0.592 0.801
Sr 0.386 0.628 0.652
Sr 0.702 0.110 0.726
Sr 0.438 0.258 0.801
Sr 0.088 0.295 0.652
Y 0.162 0.748 0.967
Y 0.480 0.985 0.097
Y 0.371 0.151 0.148
Y 0.796 0.223 0.231
Y 0.363 0.055 0.267
Y 0.902 0.906 0.341
Y 0.317 0.008 0.413
Y 0.246 0.027 0.535
Y 0.728 0.150 0.450
Y 0.715 0.749 0.862
Y 0.326 0.835 0.577
Y 0.604 0.920 0.926
Y 0.917 0.154 0.046
Y 0.822 0.415 0.966
Y 0.146 0.652 0.097
Y 0.039 0.818 0.148
Y 0.463 0.889 0.232
Y 0.030 0.721 0.267
Y 0.570 0.573 0.341
Y 0.985 0.675 0.413
Y 0.915 0.693 0.535
Y 0.394 0.817 0.450
Y 0.365 0.416 0.862
Y 0.996 0.501 0.577
Y 0.259 0.587 0.926
Y 0.586 0.821 0.047
Y 0.491 0.082 0.967
Y 0.810 0.319 0.097
Y 0.705 0.484 0.147
Y 0.130 0.556 0.231
Y 0.697 0.388 0.267
Y 0.236 0.239 0.341
Y 0.652 0.342 0.412
Y 0.589 0.360 0.535
Y 0.065 0.483 0.450
Y 0.042 0.082 0.862
Y 0.661 0.168 0.577
Y 0.916 0.254 0.925
Y 0.250 0.488 0.046
Al 0.922 0.017 0.182
Al 0.801 0.110 0.340
Al 0.821 0.919 0.495
Al 0.365 0.287 0.012
Al 0.589 0.684 0.182
Al 0.468 0.777 0.340
Al 0.491 0.585 0.495
Al 0.037 0.953 0.012
Al 0.255 0.350 0.182
Al 0.135 0.443 0.340
Al 0.159 0.252 0.494
Al 0.702 0.620 0.012
Sr has 11 or 12 neighbours at 3.67–4.46 Å (uncounted ones from 4.53); Y has 11 to 14 neighbours at 3.07–4.06 Å (uncounted ones from 3.84); Al has 8 neighbours at 3.07–3.28 Å.
Volume 31.55 Å³/atom. Energy +4.2 meV/atom.

S25, with 20 atoms in the cell that was calculated:
P1; a 3.720, b 6.583, c 26.924, α 90.7, β 90.1, γ 106.4
Sr 0.434 0.950 0.732
Sr 0.182 0.435 0.802
Sr 0.703 0.466 0.656
Y 0.418 0.903 0.109
Y 0.150 0.367 0.145
Y 0.504 0.073 0.234
Y 0.236 0.535 0.272
Y 0.926 0.914 0.343
Y 0.242 0.543 0.416
Y 0.160 0.378 0.538
Y 0.512 0.083 0.453
Y 0.912 0.896 0.874
Y 0.430 0.916 0.580
Y 0.642 0.356 0.919
Y 0.734 0.538 0.039
Y 0.001 0.072 0.002
Al 0.328 0.726 0.956
Al 0.826 0.717 0.191
Al 0.619 0.300 0.344
Al 0.840 0.738 0.498
Sr has 11 or 12 neighbours at 3.68–4.38 Å; Y has 12 or 13 neighbours at 3.06–4.27 Å (uncounted ones from 3.88); Al has 8 neighbours at 3.06–3.27 Å.
Volume 31.62 Å³/atom. Energy +4.2 meV/atom.

S26, with 20 atoms in the cell that was calculated:
P1; a 3.717, b 6.581, c 27.012, α 89.1, β 86.2, γ 73.6
Sr 0.347 0.968 0.728
Sr 0.561 0.451 0.803
Sr 0.654 0.449 0.653
Y 0.185 0.910 0.109
Y 0.436 0.371 0.145
Y 0.042 0.075 0.234
Y 0.294 0.535 0.271
Y 0.571 0.912 0.343
Y 0.222 0.538 0.416
Y 0.250 0.367 0.537
Y 0.936 0.075 0.453
Y 0.798 0.911 0.874
Y 0.958 0.907 0.581
Y 0.046 0.369 0.919
Y 0.900 0.546 0.039
Y 0.650 0.082 0.003
Al 0.344 0.738 0.956
Al 0.740 0.720 0.191
Al 0.878 0.298 0.343
Al 0.587 0.731 0.498
Sr has 11 or 12 neighbours at 3.67–4.40 Å; Y has 12 or 13 neighbours at 3.07–4.38 Å (uncounted ones from 3.88); Al has 8 neighbours at 3.07–3.27 Å.
Volume 31.62 Å³/atom. Energy +4.3 meV/atom.

S27, with 60 atoms in the cell that was calculated:
P1; a 3.714, b 6.566, c 80.341, α 89.4, β 88.7, γ 73.6
Sr 0.569 0.708 0.759
Sr 0.118 0.668 0.709
Sr 0.020 0.747 0.808
Sr 0.815 0.583 0.402
Sr 0.844 0.188 0.733
Sr 0.542 0.103 0.424
Sr 0.283 0.923 0.116
Sr 0.552 0.403 0.094
Sr 0.294 0.228 0.784
Y 0.371 0.866 0.990
Y 0.642 0.336 0.978
Y 0.302 0.042 0.950
Y 0.583 0.497 0.933
Y 0.864 0.952 0.916
Y 0.528 0.651 0.888
Y 0.458 0.831 0.847
Y 0.798 0.123 0.875
Y 0.692 0.564 0.667
Y 0.736 0.290 0.832
Y 0.960 0.042 0.653
Y 0.044 0.496 0.014
Y 0.771 0.031 0.026
Y 0.172 0.677 0.592
Y 0.395 0.138 0.688
Y 0.832 0.383 0.567
Y 0.106 0.852 0.550
Y 0.386 0.308 0.533
Y 0.050 0.008 0.505
Y 0.980 0.188 0.463
Y 0.320 0.480 0.492
Y 0.099 0.040 0.377
Y 0.258 0.647 0.449
Y 0.378 0.499 0.363
Y 0.898 0.209 0.609
Y 0.620 0.749 0.626
Y 0.635 0.045 0.299
Y 0.906 0.514 0.286
Y 0.566 0.220 0.259
Y 0.847 0.675 0.241
Y 0.128 0.130 0.225
Y 0.791 0.829 0.196
Y 0.721 0.009 0.155
Y 0.061 0.301 0.184
Y 0.836 0.860 0.069
Y 0.999 0.467 0.141
Y 0.114 0.319 0.055
Y 0.308 0.676 0.322
Y 0.035 0.211 0.335
Al 0.296 0.384 0.638
Al 0.982 0.671 0.961
Al 0.186 0.317 0.905
Al 0.134 0.467 0.859
Al 0.700 0.865 0.350
Al 0.502 0.030 0.579
Al 0.708 0.674 0.522
Al 0.655 0.825 0.476
Al 0.436 0.685 0.042
Al 0.246 0.850 0.270
Al 0.450 0.495 0.213
Al 0.396 0.646 0.168
Sr has 10 or 12 neighbours at 3.69–4.42 Å (uncounted ones from 4.48, among them Al); Y has 12 to 14 neighbours at 3.07–4.31 Å (uncounted ones from 4.02); Al has 8 neighbours at 3.07–3.25 Å.
Volume 31.31 Å³/atom. Energy +4.3 meV/atom.

The lowest state's formation energy from the elements is -0.141 eV per atom. It lies at +69.1 meV/atom against the lowest mixture of the competing phases that were tried. At 0 K in this potential, Sr3Y13Al4 is unstable against decomposition into Y, Y2Al and Sr. In this potential, at 100, 200, 300, 450, 600, 750 and 900 K Sr3Y13Al4 is unstable, and would split into Sr, Y and Y2Al.
